# The electronic structure of LiInAgAuI6, state by state (part 1 of 2)

The nominal charges in LiInAgAuI6 are Li +1, In +3, Ag +1, Au +1 and I -1. A search with a learned interatomic potential found its low states, of which a few were chosen to stand for the rest. The states were relaxed in DFT (VASP 6.6.1, r²SCAN+rVV10, PAW, a cutoff of 600 eV, no spin-orbit coupling and no U), keeping their symmetry. They were picked by the potential's energies, as the lowest states of the close polymorphs and of some unlike ones, with samples of the orderings, so some low states are left out. The relaxations used a coarser k-mesh than the final energies and bands. A structure is given by its space group, its conventional cell in Å and degrees, and one atom of each site, with its Wyckoff position and fractional coordinates. Wave vectors and meshes refer to the primitive cell that was calculated, which isn't always the one printed. An atom's neighbours are those within 1.2 times the distance of its nearest, with each distance scaled by the two atoms' covalent radii, and any within the sum of those radii.

F1-1, one ordering of polymorph F1, has 20 atoms in the cell that was calculated.
Its relaxation, from the learned potential's structure, with the volume in Å³/atom, the pressure in GPa, the largest force in eV/Å and the energy in meV/atom above the last step's:
36.041 +0.74 0.241 +2.95
36.767 +0.49 0.241 +2.14
36.906 +0.05 0.053 +0.19
37.018 -0.04 0.036 +0.07
37.022 -0.01 0.019 0.00
Relaxed:
P1; a 6.016, b 7.699, c 17.568, α 83.3, β 80.2, γ 67.7
Li 0.389 0.094 0.075
Li 0.058 0.432 0.402
In 0.050 0.926 0.914
In 0.724 0.263 0.237
Ag 0.965 0.615 0.584
Ag 0.694 0.747 0.740
Au 0.470 0.528 0.499
Au 0.336 0.685 0.657
I 0.808 0.790 0.038
I 0.502 0.946 0.603
I 0.112 0.760 0.432
I 0.474 0.623 0.881
I 0.134 0.230 0.952
I 0.483 0.129 0.363
I 0.871 0.289 0.541
I 0.465 0.401 0.115
I 0.812 0.057 0.787
I 0.143 0.960 0.200
I 0.159 0.437 0.725
I 0.803 0.567 0.276
Li has 4 I at 2.75–2.80 Å; In has 4 I at 2.74–2.75 Å; Ag has 4 I at 2.83–2.98 Å; Au has 2 I at 2.58–2.60 Å.
By those neighbours, no two Li share an anion; no two In share an anion; the Ag polyhedra share edges with one another and form isolated groups; no two Au share an anion. All the bonds between cations and anions together form sheets.

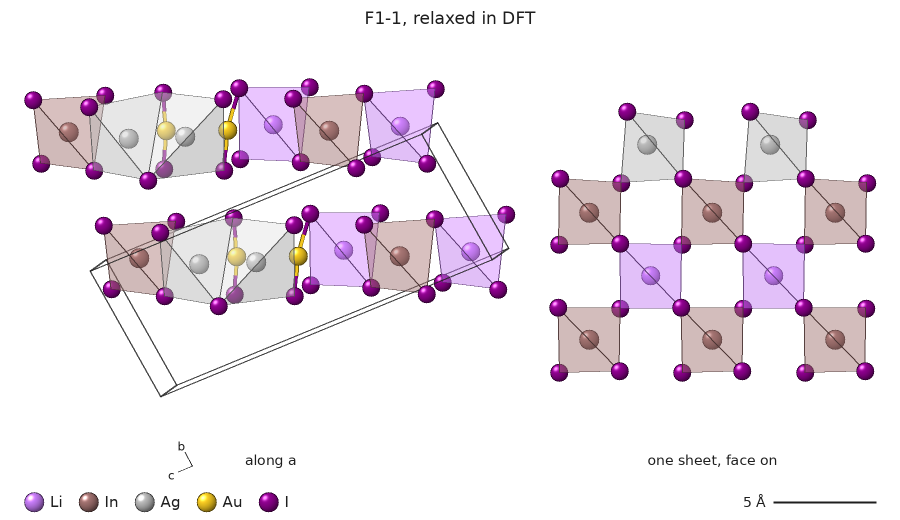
F1-1, relaxed in DFT, seen along a (left) and as one sheet, face on (right), with its conventional cell outlined. Polyhedra are drawn round Li, In and Ag.

Volume 37.02 Å³/atom. Energy 0.0 meV/atom above DFT's lowest, where the learned potential had 0.0 above its own lowest of these.
On the final k-mesh, 4×3×2, the largest force is 0.014 eV/Å.
The gap is 2.09 eV, and the smallest direct one 2.23 eV.
The valence top lies at U, and is 53% I p, 22% Ag d, 20% Au d and 3% Au s. Its inverse masses along x, y and z are 0.83, 0.70 and 0.12 per electron mass.
The conduction bottom lies at Γ, and is 45% In s, 36% I p and 11% I s. Its inverse masses along x, y and z are 2.07, 1.23 and 1.81 per electron mass.
The relaxation and the bands in r²SCAN+rVV10 took 23.36 CPU core-hours.
In our DFT code, on that code's own k-mesh, r²SCAN without rVV10 gives a gap of 2.21 eV and the hybrid with 23.2% exact exchange 3.64 eV. That share is 1/ε∞, with ε∞ = 4.31 from r²SCAN's linear response for a separately relaxed structure of the compound. Adding the shift gives 3.52 eV.
The r²SCAN and hybrid runs together took 1.06 CPU core-hours.
The bands nearest the valence top, in eV from it:
Γ: -0.90 -0.85 -0.79 -0.72 -0.56 -0.53 -0.40 -0.30 2.08 2.58 2.97 3.49 3.86 4.02 4.33 4.58
X: -0.96 -0.89 -0.78 -0.65 -0.59 -0.53 -0.42 -0.31 2.21 2.46 3.01 3.50 4.00 4.04 4.13 4.44
Y: -1.02 -0.96 -0.92 -0.80 -0.71 -0.62 -0.34 -0.17 2.24 2.52 3.00 3.24 3.50 3.91 4.05 4.20
Z: -0.91 -0.85 -0.75 -0.67 -0.55 -0.44 -0.37 -0.01 2.22 2.58 3.03 3.48 4.01 4.39 4.79 4.92
R: -0.93 -0.86 -0.76 -0.63 -0.56 -0.33 -0.28 -0.09 2.21 2.58 3.14 3.40 3.73 4.59 4.81 4.95
T: -0.99 -0.79 -0.75 -0.69 -0.57 -0.35 -0.26 -0.07 2.28 2.52 3.16 3.40 3.75 4.62 4.82 4.85
U: -0.94 -0.86 -0.79 -0.68 -0.55 -0.44 -0.37 0.00 2.27 2.55 3.05 3.49 4.02 4.40 4.82 4.85
V: -0.98 -0.95 -0.89 -0.80 -0.71 -0.60 -0.35 -0.18 2.20 2.54 2.97 3.21 3.43 4.06 4.16 4.20
0.1 of the way from Γ to X: -0.90 -0.86 -0.79 -0.72 -0.56 -0.53 -0.40 -0.30 2.09 2.57 2.97 3.49 3.86 4.02 4.33 4.58
0.2 of the way from Γ to X: -0.91 -0.86 -0.79 -0.71 -0.56 -0.53 -0.40 -0.30 2.09 2.57 2.97 3.49 3.87 4.02 4.33 4.56
0.3 of the way from Γ to X: -0.91 -0.86 -0.79 -0.71 -0.56 -0.53 -0.40 -0.30 2.10 2.56 2.98 3.49 3.88 4.02 4.32 4.53
0.4 of the way from Γ to X: -0.92 -0.87 -0.79 -0.70 -0.57 -0.53 -0.41 -0.30 2.12 2.54 2.98 3.50 3.89 4.01 4.31 4.50
0.5 of the way from Γ to X: -0.93 -0.87 -0.79 -0.69 -0.57 -0.53 -0.41 -0.30 2.14 2.53 2.99 3.50 3.91 4.01 4.29 4.48
0.6 of the way from Γ to X: -0.94 -0.88 -0.78 -0.68 -0.58 -0.53 -0.41 -0.31 2.15 2.51 3.00 3.50 3.94 4.01 4.25 4.46
0.7 of the way from Γ to X: -0.95 -0.88 -0.78 -0.67 -0.58 -0.53 -0.42 -0.31 2.17 2.49 3.00 3.50 3.96 4.00 4.22 4.45
0.8 of the way from Γ to X: -0.95 -0.88 -0.78 -0.66 -0.58 -0.53 -0.42 -0.31 2.19 2.48 3.01 3.50 3.99 4.00 4.18 4.44
0.9 of the way from Γ to X: -0.96 -0.89 -0.78 -0.65 -0.59 -0.53 -0.42 -0.31 2.20 2.46 3.01 3.50 3.99 4.02 4.15 4.44
0.1 of the way from Y to Γ: -1.02 -0.96 -0.92 -0.80 -0.72 -0.61 -0.34 -0.17 2.24 2.52 3.00 3.25 3.51 3.92 4.07 4.20
0.2 of the way from Y to Γ: -1.02 -0.95 -0.90 -0.79 -0.72 -0.58 -0.35 -0.18 2.24 2.53 3.00 3.28 3.53 3.94 4.12 4.18
0.3 of the way from Y to Γ: -1.02 -0.93 -0.88 -0.79 -0.71 -0.55 -0.37 -0.19 2.24 2.53 3.00 3.32 3.57 3.97 4.17 4.19
0.4 of the way from Y to Γ: -1.03 -0.92 -0.87 -0.78 -0.69 -0.53 -0.39 -0.20 2.23 2.54 3.00 3.36 3.62 4.00 4.18 4.26
0.5 of the way from Y to Γ: -1.03 -0.90 -0.85 -0.76 -0.66 -0.50 -0.41 -0.22 2.21 2.55 2.99 3.40 3.69 4.02 4.18 4.32
0.6 of the way from Y to Γ: -1.03 -0.89 -0.83 -0.74 -0.63 -0.48 -0.44 -0.24 2.19 2.55 2.98 3.43 3.78 4.00 4.19 4.42
0.7 of the way from Y to Γ: -0.98 -0.88 -0.81 -0.73 -0.61 -0.48 -0.44 -0.26 2.15 2.56 2.98 3.46 3.85 3.97 4.23 4.50
0.8 of the way from Y to Γ: -0.94 -0.86 -0.80 -0.72 -0.58 -0.50 -0.42 -0.28 2.12 2.57 2.97 3.48 3.88 3.97 4.28 4.55
0.9 of the way from Y to Γ: -0.91 -0.85 -0.80 -0.72 -0.56 -0.52 -0.41 -0.29 2.09 2.57 2.97 3.49 3.86 4.01 4.32 4.57
0.1 of the way from Γ to Z: -0.90 -0.85 -0.81 -0.71 -0.55 -0.53 -0.39 -0.30 2.11 2.57 2.98 3.49 3.86 3.99 4.34 4.60
0.2 of the way from Γ to Z: -0.90 -0.84 -0.83 -0.70 -0.57 -0.52 -0.37 -0.31 2.17 2.54 3.00 3.49 3.83 3.99 4.35 4.64
0.3 of the way from Γ to Z: -0.90 -0.87 -0.80 -0.69 -0.59 -0.51 -0.34 -0.30 2.26 2.50 3.04 3.48 3.75 4.06 4.38 4.65
0.4 of the way from Γ to Z: -0.93 -0.87 -0.75 -0.69 -0.61 -0.50 -0.34 -0.25 2.34 2.47 3.09 3.43 3.72 4.14 4.45 4.66
0.5 of the way from Γ to Z: -0.95 -0.88 -0.71 -0.69 -0.61 -0.50 -0.33 -0.19 2.40 2.43 3.12 3.39 3.74 4.18 4.57 4.70
0.6 of the way from Γ to Z: -0.93 -0.89 -0.71 -0.67 -0.60 -0.49 -0.34 -0.13 2.38 2.46 3.12 3.40 3.79 4.22 4.70 4.78
0.7 of the way from Γ to Z: -0.92 -0.88 -0.74 -0.66 -0.58 -0.48 -0.35 -0.08 2.33 2.51 3.08 3.43 3.85 4.27 4.76 4.84
0.8 of the way from Γ to Z: -0.94 -0.84 -0.76 -0.65 -0.57 -0.46 -0.36 -0.04 2.28 2.54 3.06 3.46 3.92 4.32 4.78 4.89
0.9 of the way from Γ to Z: -0.93 -0.84 -0.76 -0.66 -0.56 -0.45 -0.37 -0.01 2.24 2.57 3.04 3.47 3.99 4.37 4.78 4.91
0.1 of the way from R to Γ: -0.92 -0.87 -0.76 -0.64 -0.57 -0.34 -0.26 -0.09 2.23 2.58 3.14 3.39 3.73 4.56 4.81 4.95
0.2 of the way from R to Γ: -0.91 -0.88 -0.76 -0.67 -0.59 -0.36 -0.24 -0.10 2.27 2.55 3.14 3.38 3.75 4.49 4.78 4.92
0.3 of the way from R to Γ: -0.93 -0.87 -0.78 -0.69 -0.61 -0.38 -0.22 -0.11 2.32 2.51 3.15 3.37 3.76 4.42 4.73 4.84
0.4 of the way from R to Γ: -0.95 -0.85 -0.80 -0.71 -0.62 -0.41 -0.23 -0.12 2.37 2.46 3.13 3.38 3.76 4.38 4.65 4.75
0.5 of the way from R to Γ: -0.95 -0.85 -0.81 -0.72 -0.63 -0.43 -0.26 -0.14 2.40 2.42 3.10 3.41 3.75 4.32 4.54 4.68
0.6 of the way from R to Γ: -0.95 -0.85 -0.80 -0.73 -0.63 -0.46 -0.30 -0.17 2.34 2.46 3.06 3.47 3.76 4.22 4.45 4.58
0.7 of the way from R to Γ: -0.97 -0.83 -0.81 -0.74 -0.61 -0.48 -0.35 -0.21 2.25 2.50 3.02 3.50 3.81 4.10 4.36 4.55
0.8 of the way from R to Γ: -0.93 -0.85 -0.81 -0.73 -0.58 -0.50 -0.39 -0.25 2.17 2.54 2.99 3.51 3.87 4.03 4.31 4.56
0.9 of the way from R to Γ: -0.90 -0.86 -0.80 -0.72 -0.55 -0.53 -0.40 -0.28 2.11 2.56 2.98 3.50 3.87 4.01 4.32 4.57
0.1 of the way from Γ to T: -0.90 -0.86 -0.81 -0.72 -0.55 -0.53 -0.40 -0.28 2.11 2.57 2.97 3.50 3.87 4.01 4.31 4.59
0.2 of the way from Γ to T: -0.93 -0.84 -0.83 -0.72 -0.57 -0.51 -0.38 -0.25 2.17 2.54 2.99 3.51 3.88 4.02 4.29 4.61
0.3 of the way from Γ to T: -1.00 -0.84 -0.80 -0.71 -0.61 -0.48 -0.35 -0.21 2.25 2.51 3.02 3.50 3.82 4.09 4.34 4.63
0.4 of the way from Γ to T: -0.97 -0.85 -0.79 -0.69 -0.63 -0.47 -0.31 -0.17 2.34 2.47 3.06 3.46 3.77 4.21 4.41 4.66
0.5 of the way from Γ to T: -0.93 -0.87 -0.80 -0.68 -0.63 -0.45 -0.26 -0.14 2.40 2.44 3.11 3.41 3.76 4.33 4.51 4.71
0.6 of the way from Γ to T: -0.93 -0.88 -0.79 -0.69 -0.61 -0.42 -0.22 -0.12 2.38 2.46 3.14 3.38 3.77 4.40 4.66 4.74
0.7 of the way from Γ to T: -0.95 -0.88 -0.77 -0.69 -0.61 -0.40 -0.21 -0.11 2.35 2.49 3.16 3.37 3.77 4.46 4.75 4.80
0.8 of the way from Γ to T: -0.98 -0.85 -0.75 -0.69 -0.60 -0.38 -0.22 -0.09 2.31 2.51 3.16 3.38 3.77 4.53 4.78 4.86
0.9 of the way from Γ to T: -0.99 -0.81 -0.74 -0.69 -0.58 -0.36 -0.25 -0.08 2.29 2.52 3.16 3.39 3.76 4.59 4.80 4.86
0.1 of the way from U to Γ: -0.94 -0.86 -0.79 -0.68 -0.55 -0.44 -0.37 -0.01 2.28 2.54 3.06 3.48 3.99 4.38 4.81 4.86
0.2 of the way from U to Γ: -0.94 -0.87 -0.78 -0.68 -0.55 -0.45 -0.36 -0.03 2.30 2.54 3.07 3.47 3.92 4.34 4.79 4.85
0.3 of the way from U to Γ: -0.92 -0.89 -0.76 -0.68 -0.56 -0.47 -0.35 -0.07 2.34 2.52 3.10 3.44 3.85 4.29 4.76 4.83
0.4 of the way from U to Γ: -0.91 -0.89 -0.74 -0.68 -0.57 -0.49 -0.35 -0.12 2.38 2.48 3.13 3.40 3.79 4.24 4.70 4.78
0.5 of the way from U to Γ: -0.91 -0.87 -0.73 -0.69 -0.58 -0.51 -0.34 -0.18 2.40 2.44 3.13 3.38 3.75 4.20 4.63 4.65
0.6 of the way from U to Γ: -0.90 -0.86 -0.73 -0.72 -0.59 -0.52 -0.34 -0.24 2.34 2.47 3.09 3.43 3.73 4.15 4.50 4.59
0.7 of the way from U to Γ: -0.90 -0.85 -0.77 -0.72 -0.59 -0.51 -0.35 -0.29 2.26 2.51 3.04 3.48 3.75 4.07 4.41 4.58
0.8 of the way from U to Γ: -0.91 -0.84 -0.82 -0.71 -0.57 -0.52 -0.37 -0.30 2.17 2.54 3.00 3.50 3.82 4.00 4.37 4.59
0.9 of the way from U to Γ: -0.90 -0.86 -0.80 -0.71 -0.55 -0.53 -0.39 -0.30 2.11 2.57 2.98 3.50 3.86 3.99 4.35 4.59
0.1 of the way from Γ to V: -0.91 -0.86 -0.79 -0.72 -0.56 -0.52 -0.40 -0.29 2.10 2.57 2.97 3.49 3.87 4.01 4.32 4.57
0.2 of the way from Γ to V: -0.93 -0.87 -0.78 -0.71 -0.58 -0.51 -0.42 -0.28 2.12 2.55 2.98 3.47 3.89 3.97 4.28 4.53
0.3 of the way from Γ to V: -0.96 -0.90 -0.79 -0.71 -0.60 -0.50 -0.43 -0.27 2.17 2.53 2.99 3.45 3.85 3.99 4.23 4.48
0.4 of the way from Γ to V: -1.00 -0.91 -0.80 -0.72 -0.63 -0.48 -0.44 -0.25 2.21 2.51 3.00 3.42 3.77 4.05 4.17 4.43
0.5 of the way from Γ to V: -1.02 -0.92 -0.81 -0.74 -0.66 -0.50 -0.42 -0.23 2.23 2.50 3.00 3.38 3.67 4.09 4.17 4.37
0.6 of the way from Γ to V: -1.02 -0.92 -0.84 -0.76 -0.68 -0.52 -0.40 -0.22 2.24 2.50 2.99 3.34 3.59 4.07 4.22 4.32
0.7 of the way from Γ to V: -1.00 -0.92 -0.86 -0.78 -0.70 -0.55 -0.38 -0.20 2.23 2.51 2.99 3.29 3.52 4.05 4.22 4.31
0.8 of the way from Γ to V: -0.99 -0.93 -0.88 -0.79 -0.71 -0.57 -0.36 -0.19 2.22 2.53 2.98 3.25 3.47 4.05 4.19 4.27
0.9 of the way from Γ to V: -0.98 -0.95 -0.88 -0.80 -0.71 -0.59 -0.35 -0.18 2.21 2.54 2.97 3.22 3.44 4.06 4.17 4.22
The density of states per eV and atom, smeared by 0.1 eV, against the energy in eV from the valence top. An orbital's share counts only what lies in the atoms' spheres. Energies with no states are left out. Columns: total, Ag d, In s, In p, I p, I d, Au d.
-5.6: 0.11 0.00 0.04 0.00 0.03 0.00 0.00
-5.4: 0.72 0.01 0.26 0.00 0.17 0.00 0.01
-5.2: 0.45 0.02 0.07 0.00 0.11 0.00 0.07
-5.0: 0.50 0.02 0.00 0.00 0.13 0.00 0.13
-4.8: 0.21 0.01 0.00 0.00 0.06 0.00 0.06
-4.6: 0.04 0.00 0.00 0.00 0.01 0.00 0.01
-4.4: 0.40 0.06 0.00 0.00 0.07 0.00 0.13
-4.2: 0.49 0.11 0.00 0.00 0.08 0.00 0.13
-4.0: 0.91 0.27 0.00 0.00 0.13 0.00 0.22
-3.8: 1.02 0.31 0.00 0.00 0.14 0.00 0.25
-3.6: 0.93 0.29 0.00 0.01 0.15 0.00 0.19
-3.4: 1.26 0.45 0.00 0.01 0.21 0.00 0.18
-3.2: 1.69 0.60 0.00 0.03 0.31 0.00 0.20
-3.0: 1.38 0.40 0.00 0.04 0.31 0.00 0.14
-2.8: 1.39 0.28 0.00 0.04 0.34 0.00 0.22
-2.6: 1.62 0.29 0.00 0.04 0.38 0.00 0.36
-2.4: 1.60 0.21 0.00 0.03 0.38 0.00 0.44
-2.2: 1.43 0.14 0.00 0.01 0.37 0.00 0.41
-2.0: 1.52 0.13 0.00 0.01 0.50 0.00 0.29
-1.8: 1.49 0.10 0.00 0.01 0.59 0.00 0.16
-1.6: 1.38 0.08 0.00 0.01 0.59 0.00 0.11
-1.4: 1.28 0.07 0.00 0.01 0.57 0.00 0.09
-1.2: 1.31 0.07 0.00 0.00 0.60 0.00 0.10
-1.0: 1.42 0.07 0.00 0.00 0.67 0.00 0.10
-0.8: 1.24 0.07 0.00 0.00 0.60 0.00 0.08
-0.6: 0.87 0.08 0.00 0.00 0.39 0.00 0.08
-0.4: 0.66 0.07 0.00 0.00 0.26 0.00 0.11
-0.2: 0.55 0.08 0.00 0.00 0.22 0.00 0.08
0.0: 0.13 0.02 0.00 0.00 0.05 0.00 0.02
2.0: 0.02 0.00 0.01 0.00 0.01 0.00 0.00
2.2: 0.22 0.00 0.08 0.00 0.07 0.01 0.00
2.4: 0.52 0.00 0.19 0.00 0.16 0.01 0.00
2.6: 0.23 0.00 0.08 0.00 0.07 0.01 0.00
2.8: 0.06 0.00 0.00 0.00 0.01 0.00 0.00
3.0: 0.30 0.01 0.00 0.00 0.07 0.01 0.02
3.2: 0.22 0.00 0.00 0.00 0.05 0.01 0.02
3.4: 0.36 0.01 0.00 0.00 0.07 0.01 0.02
3.6: 0.19 0.00 0.00 0.00 0.03 0.01 0.01
3.8: 0.29 0.00 0.00 0.00 0.05 0.01 0.01
4.0: 0.23 0.00 0.00 0.01 0.03 0.01 0.01
4.2: 0.35 0.00 0.00 0.02 0.03 0.02 0.00
4.4: 0.49 0.00 0.00 0.03 0.05 0.02 0.01
4.6: 0.66 0.00 0.00 0.07 0.06 0.03 0.00
4.8: 0.87 0.00 0.00 0.11 0.08 0.05 0.00
5.0: 0.83 0.00 0.00 0.11 0.09 0.05 0.00
5.2: 0.73 0.01 0.00 0.09 0.07 0.04 0.00
5.4: 0.53 0.00 0.00 0.05 0.05 0.03 0.00
5.6: 0.28 0.00 0.00 0.02 0.03 0.02 0.00
5.8: 0.28 0.00 0.00 0.01 0.02 0.02 0.00
6.0: 0.29 0.00 0.00 0.00 0.02 0.02 0.00
6.2: 0.51 0.00 0.00 0.01 0.03 0.04 0.00
6.4: 0.67 0.00 0.00 0.02 0.04 0.06 0.00
6.6: 0.88 0.00 0.00 0.03 0.04 0.08 0.01
6.8: 1.05 0.00 0.00 0.05 0.05 0.11 0.01
7.0: 0.92 0.00 0.00 0.04 0.05 0.10 0.01
7.2: 0.89 0.00 0.00 0.03 0.04 0.10 0.01
7.4: 0.93 0.00 0.00 0.03 0.04 0.10 0.01
7.6: 0.87 0.00 0.00 0.02 0.04 0.10 0.01
7.8: 0.79 0.00 0.00 0.01 0.04 0.10 0.01
8.0: 0.85 0.00 0.00 0.02 0.05 0.11 0.01
8.2: 0.88 0.00 0.00 0.01 0.05 0.11 0.01
8.4: 0.83 0.00 0.00 0.01 0.05 0.11 0.01
8.6: 0.93 0.00 0.00 0.01 0.06 0.13 0.01
8.8: 1.00 0.01 0.00 0.01 0.07 0.13 0.01
9.0: 0.89 0.00 0.00 0.01 0.06 0.12 0.01

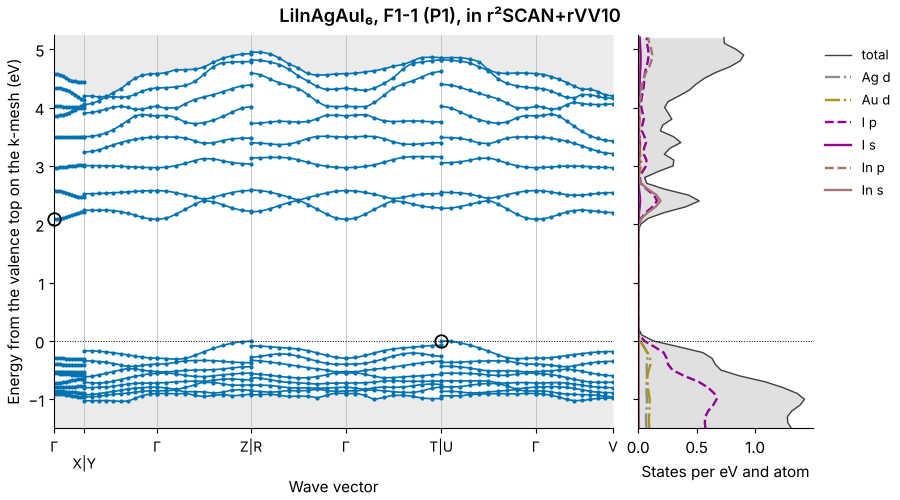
Bands and density of states of F1-1, in its cell of 20 atoms. The gap is 2.09 eV and indirect. The valence top lies at U with most weight on I p, and the conduction bottom at Γ with most on In s. Dots are calculated levels and lines join them in order of energy; only 16 bands round the valence top were kept, and any others lie in the grey areas. Rings mark the band edges.

F1-237, an ordering of polymorph F1, has 40 atoms in the cell that was calculated.
Relaxed:
P1; a 7.766, b 11.436, c 17.536, α 95.9, β 97.1, γ 104.2
Li 0.116 0.348 0.247
Li 0.798 0.687 0.921
Li 0.946 0.522 0.599
Li 0.635 0.863 0.252
In 0.959 0.021 0.083
In 0.622 0.356 0.758
In 0.461 0.529 0.087
In 0.127 0.865 0.761
Ag 0.301 0.198 0.925
Ag 0.075 0.488 0.424
Ag 0.595 0.997 0.430
Ag 0.327 0.667 0.356
Au 0.468 0.976 0.575
Au 0.763 0.248 0.504
Au 0.841 0.164 0.348
Au 0.244 0.736 0.508
I 0.198 0.415 0.964
I 0.182 0.258 0.389
I 0.836 0.076 0.577
I 0.861 0.232 0.119
I 0.304 0.064 0.051
I 0.381 0.237 0.632
I 0.705 0.446 0.459
I 0.646 0.232 0.884
I 0.464 0.403 0.212
I 0.033 0.077 0.798
I 0.512 0.070 0.282
I 0.971 0.408 0.729
I 0.701 0.899 0.961
I 0.679 0.766 0.390
I 0.303 0.553 0.573
I 0.372 0.742 0.128
I 0.799 0.563 0.048
I 0.873 0.747 0.635
I 0.192 0.930 0.452
I 0.145 0.740 0.886
I 0.974 0.901 0.211
I 0.531 0.569 0.801
I 0.004 0.556 0.275
I 0.469 0.905 0.722
Li has 4 I at 2.74–2.83 Å; In has 4 I at 2.72–2.76 Å; Ag has 2 or 4 I at 2.66–3.11 Å; Au has 2 or 4 I at 2.58–3.30 Å.
By those neighbours, no two Li share an anion; no two In share an anion; the Ag polyhedra share corners with one another and form isolated groups; the Au polyhedra share corners with one another and form isolated groups. All the bonds between cations and anions together form sheets.
Volume 37.10 Å³/atom. Energy +13.4 meV/atom above DFT's lowest, where the learned potential had +12.4 above its own lowest of these.
On the final k-mesh, 3×2×2, the largest force is 0.072 eV/Å.
The gap is 2.02 eV, and the smallest direct one 2.11 eV.
The valence top lies at k = (0.333, 0.500, 0.500) in the calculated cell's axes, and is 51% I p, 29% Au d and 16% Ag d. Its inverse masses along x, y and z are 0.19, 0.80 and 0.01 per electron mass.
The conduction bottom lies at k = (0.000, 0.000, 0.000) in the calculated cell's axes, and is 42% In s, 36% I p, 12% I s and 4% Au d. Its inverse masses along x, y and z are 1.64, 1.98 and 1.96 per electron mass.
The relaxation and the bands in r²SCAN+rVV10 took 11558 s on 60 CPU cores (Intel(R) Xeon(R) Processor).
In our DFT code, on that code's own k-mesh, r²SCAN without rVV10 gives a gap of 2.05 eV and the hybrid with 23.2% exact exchange 3.47 eV. That share is 1/ε∞, with ε∞ = 4.31 from r²SCAN's linear response for a separately relaxed structure of the compound. Adding the shift gives 3.44 eV.

F1-30, an ordering of polymorph F1, has 20 atoms in the cell that was calculated.
Relaxed:
C2; a 14.052, b 6.101, c 18.270, α 90.0, β 108.8, γ 90.0
Li 2b 0.500 0.950 0.500
Li 2a 0.000 0.866 0.000
In 4c 0.337 0.448 0.339
Ag 4c 0.166 0.978 0.174
Au 4c 0.919 0.385 0.920
I 4c 0.328 0.698 0.461
I 4c 0.180 0.106 0.027
I 4c 0.503 0.180 0.860
I 4c 0.165 0.200 0.307
I 4c 0.507 0.194 0.375
I 4c 0.659 0.681 0.788
Li has 4 I at 2.75–2.83 Å; In has 4 I at 2.74–2.75 Å; Ag has 4 I at 2.79–2.94 Å; Au has 2 I at 2.58 Å.
By those neighbours, no two Li share an anion; no two In share an anion; no two Ag share an anion; no two Au share an anion. All the bonds between cations and anions together form sheets.
Volume 37.06 Å³/atom. Energy +4.7 meV/atom above DFT's lowest, where the learned potential had +3.0 above its own lowest of these.
On the final k-mesh, 4×4×2, the largest force is 0.007 eV/Å.
The gap is 2.19 eV, and the smallest direct one 2.34 eV.
The valence top lies at L_2, and is 52% I p, 25% Au d, 18% Ag d and 4% Au s. Its inverse masses along x, y and z are 0.84, 0.61 and 0.14 per electron mass.
The conduction bottom lies at Γ, and is 45% In s, 36% I p and 12% I s. Its inverse masses along x, y and z are 1.33, 2.17 and 2.17 per electron mass.
The relaxation and the bands in r²SCAN+rVV10 took 53.93 CPU core-hours.
In our DFT code, on that code's own k-mesh, r²SCAN without rVV10 gives a gap of 2.25 eV and the hybrid with 23.2% exact exchange 3.69 eV. That share is 1/ε∞, with ε∞ = 4.31 from r²SCAN's linear response for a separately relaxed structure of the compound. Adding the shift gives 3.63 eV.
The r²SCAN and hybrid runs together took 1.23 CPU core-hours.

F1-37, an ordering of polymorph F1, has 40 atoms in the cell that was calculated.
Relaxed:
P1; a 7.718, b 11.530, c 17.650, α 95.6, β 97.9, γ 104.3
Li 0.207 0.024 0.823
Li 0.121 0.129 0.997
Li 0.526 0.703 0.181
Li 0.640 0.636 0.003
In 0.526 0.185 0.659
In 0.686 0.029 0.342
In 0.023 0.688 0.665
In 0.184 0.521 0.334
Ag 0.998 0.170 0.170
Ag 0.861 0.361 0.501
Ag 0.668 0.500 0.827
Ag 0.355 0.848 0.501
Au 0.334 0.411 0.078
Au 0.439 0.342 0.923
Au 0.829 0.921 0.079
Au 0.898 0.827 0.921
I 0.553 0.070 0.789
I 0.589 0.240 0.374
I 0.927 0.404 0.209
I 0.870 0.224 0.625
I 0.424 0.393 0.691
I 0.364 0.219 0.136
I 0.030 0.066 0.307
I 0.106 0.235 0.862
I 0.260 0.067 0.537
I 0.780 0.435 0.975
I 0.210 0.400 0.461
I 0.763 0.107 0.023
I 0.030 0.557 0.787
I 0.086 0.730 0.373
I 0.428 0.912 0.217
I 0.368 0.724 0.630
I 0.935 0.900 0.703
I 0.873 0.736 0.144
I 0.528 0.563 0.299
I 0.565 0.723 0.862
I 0.762 0.577 0.540
I 0.241 0.924 0.960
I 0.708 0.897 0.463
I 0.294 0.615 0.041
Li has 4 I at 2.74–2.82 Å; In has 4 I at 2.74–2.75 Å; Ag has 4 I at 2.80–2.92 Å; Au has 2 I at 2.57–2.59 Å.
By those neighbours, the Li polyhedra share edges with one another and form isolated groups; no two In share an anion; no two Ag share an anion; no two Au share an anion. All the bonds between cations and anions together form sheets.
Volume 37.34 Å³/atom. Energy +6.7 meV/atom above DFT's lowest, where the learned potential had +3.4 above its own lowest of these.
On the final k-mesh, 3×2×2, the largest force is 0.067 eV/Å.
The gap is 2.22 eV, and direct.
The valence top lies at k = (0.000, 0.000, 0.000) in the calculated cell's axes, and is 53% I p, 22% Au d, 20% Ag d and 4% Au s. Its inverse masses along x, y and z are 0.43, 0.90 and 0.18 per electron mass.
The conduction bottom lies at k = (0.000, 0.000, 0.000) in the calculated cell's axes, and is 44% In s, 36% I p and 12% I s. Its inverse masses along x, y and z are 1.84, 2.03 and 1.90 per electron mass.
The relaxation and the bands in r²SCAN+rVV10 took 70.83 CPU core-hours.
In our DFT code, on that code's own k-mesh, r²SCAN without rVV10 gives a gap of 2.25 eV and the hybrid with 23.5% exact exchange 3.70 eV. That share is 1/ε∞, with ε∞ = 4.25 from r²SCAN's linear response for a separately relaxed structure of the compound. Adding the shift gives 3.67 eV.
The r²SCAN and hybrid runs together took 15.18 CPU core-hours.

F1-SQS, a special quasirandom structure of polymorph F1, has 40 atoms in the cell that was calculated.
Relaxed:
P1; a 7.757, b 11.639, c 17.270, α 95.2, β 97.8, γ 104.2
Li 0.967 0.504 0.583
Li 0.634 0.859 0.251
Li 0.238 0.785 0.580
Li 0.360 0.593 0.270
In 0.959 0.032 0.089
In 0.628 0.367 0.760
In 0.467 0.510 0.080
In 0.122 0.860 0.765
Ag 0.293 0.189 0.919
Ag 0.465 0.060 0.570
Ag 0.829 0.167 0.350
Ag 0.564 0.971 0.417
Au 0.187 0.622 0.428
Au 0.088 0.393 0.337
Au 0.746 0.222 0.505
Au 0.817 0.714 0.935
I 0.203 0.407 0.953
I 0.188 0.218 0.393
I 0.827 0.041 0.563
I 0.875 0.238 0.128
I 0.293 0.052 0.045
I 0.354 0.250 0.639
I 0.701 0.418 0.457
I 0.646 0.235 0.884
I 0.450 0.388 0.208
I 0.009 0.060 0.798
I 0.503 0.055 0.270
I 0.964 0.392 0.718
I 0.691 0.907 0.965
I 0.626 0.737 0.378
I 0.324 0.575 0.565
I 0.371 0.718 0.126
I 0.811 0.556 0.046
I 0.892 0.731 0.631
I 0.198 0.902 0.456
I 0.145 0.724 0.885
I 0.967 0.892 0.209
I 0.551 0.580 0.798
I 0.002 0.579 0.282
I 0.458 0.916 0.718
Li has 4 I at 2.66–2.98 Å; In has 4 I at 2.69–2.79 Å; Ag has 2 or 4 I at 2.67–3.18 Å; Au has 2 or 4 I at 2.58–2.95 Å.
By those neighbours, the Li polyhedra share edges with one another and form isolated groups; no two In share an anion; the Ag polyhedra share corners and edges with one another and form isolated groups; the Au polyhedra share corners with one another and form isolated groups. All the bonds between cations and anions together form sheets.
Volume 37.13 Å³/atom. Energy +31.3 meV/atom above DFT's lowest, where the learned potential had +30.2 above its own lowest of these.
On the final k-mesh, 3×2×2, the largest force is 0.025 eV/Å.
The gap is 1.72 eV, and the smallest direct one 1.88 eV.
The valence top lies at k = (0.000, 0.500, 0.000) in the calculated cell's axes, and is 48% I p, 39% Au d and 8% Ag d. Its inverse masses along x, y and z are 0.22, 1.44 and 0.06 per electron mass.
The conduction bottom lies at k = (0.000, 0.000, 0.000) in the calculated cell's axes, and is 43% In s, 37% I p and 11% I s. Its inverse masses along x, y and z are 1.74, 2.10 and 1.52 per electron mass.
The relaxation and the bands in r²SCAN+rVV10 took 6321 s on 60 CPU cores (Intel(R) Xeon(R) Processor), not counting earlier runs of it.
In our DFT code, on that code's own k-mesh, r²SCAN without rVV10 gives a gap of 1.74 eV and the hybrid with 23.2% exact exchange 3.14 eV. That share is 1/ε∞, with ε∞ = 4.31 from r²SCAN's linear response for a separately relaxed structure of the compound. Adding the shift gives 3.12 eV.

F2-1, one ordering of polymorph F2, has 20 atoms in the cell that was calculated.
Its relaxation, from the learned potential's structure, with the volume in Å³/atom, the pressure in GPa, the largest force in eV/Å and the energy in meV/atom above the last step's:
36.205 +0.71 0.269 +2.81
36.934 +0.45 0.274 +1.97
37.123 0.00 0.096 +0.26
37.171 -0.03 0.077 +0.18
37.255 -0.02 0.035 +0.03
37.168 +0.02 0.035 +0.03
37.193 +0.10 0.020 0.00
37.479 -0.12 0.069 +0.17
37.318 -0.07 0.024 +0.01
37.286 -0.02 0.024 +0.02
37.267 +0.03 0.023 0.00
37.267 -0.04 0.006 0.00
36.526 +0.23 0.016 +0.52
37.187 0.00 0.015 0.00
Relaxed:
Cm; a 14.063, b 19.173, c 6.060, α 90.0, β 114.4, γ 90.0
Li 4b 0.506 0.591 0.005
In 4b 0.498 0.247 0.503
Ag 4b 0.491 0.923 0.025
Au 2a 0.501 0.000 0.461
Au 2a 0.006 0.000 0.500
I 2a 0.148 0.000 0.936
I 2a 0.864 0.000 0.063
I 2a 0.667 0.000 0.376
I 2a 0.352 0.000 0.605
I 4b 0.633 0.328 0.389
I 4b 0.370 0.333 0.620
I 4b 0.359 0.172 0.117
I 4b 0.625 0.162 0.871
Li has 4 I at 2.75–2.80 Å; In has 4 I at 2.74–2.75 Å; Ag has 4 I at 2.81–2.91 Å; Au has 2 I at 2.57–2.59 Å.
By those neighbours, the Li polyhedra share edges with one another and form isolated groups; no two In share an anion; the Ag polyhedra share edges with one another and form isolated groups; no two Au share an anion. All the bonds between cations and anions together form sheets.

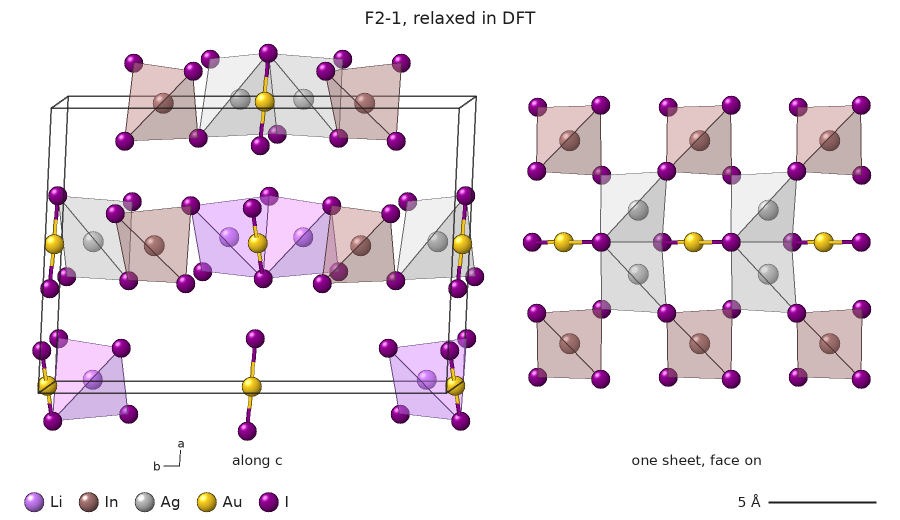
F2-1, relaxed in DFT, seen along c (left) and as one sheet, face on (right), with its conventional cell outlined. Polyhedra are drawn round Li, In and Ag.

Volume 37.19 Å³/atom. Energy +4.4 meV/atom above DFT's lowest, where the learned potential had +1.9 above its own lowest of these.
On the final k-mesh, 4×2×2, the largest force is 0.015 eV/Å.
The gap is 2.34 eV, and the smallest direct one 2.52 eV.
The valence top lies at L_2, and is 58% I p, 23% Ag d and 16% Au d. Its inverse masses along x, y and z are 0.29, 0.19 and 0.61 per electron mass.
The conduction bottom lies at Γ, and is 42% In s, 36% I p, 13% I s and 4% Au d. Its inverse masses along x, y and z are 2.00, 2.05 and 1.94 per electron mass.
The relaxation and the bands in r²SCAN+rVV10 took 50.52 CPU core-hours.
In our DFT code, on that code's own k-mesh, r²SCAN without rVV10 gives a gap of 2.40 eV and the hybrid with 23.2% exact exchange 3.84 eV. That share is 1/ε∞, with ε∞ = 4.31 from r²SCAN's linear response for a separately relaxed structure of the compound. Adding the shift gives 3.78 eV.
The r²SCAN and hybrid runs together took 3.52 CPU core-hours.
The bands nearest the valence top, in eV from it:
Γ: -0.42 -0.36 -0.20 -0.18 2.34 2.65 3.30 3.79
A: -0.51 -0.32 -0.03 -0.02 2.68 2.72 3.58 4.08
I_2: -0.39 -0.35 -0.11 -0.03 2.67 2.70 3.62 4.11
I: -0.39 -0.35 -0.11 -0.03 2.67 2.70 3.62 4.11
M_2: -0.40 -0.37 -0.15 -0.06 2.67 2.67 3.65 4.15
Y: -0.45 -0.43 -0.27 -0.21 2.68 2.73 3.19 3.76
L_2: -0.36 -0.31 -0.09 0.00 2.62 2.67 3.50 3.93
V_2: -0.40 -0.32 -0.27 -0.23 2.65 2.68 3.29 3.85
0.5 of the way from Γ to A: -0.44 -0.40 -0.12 -0.07 2.56 2.71 3.45 3.85
0.5 of the way from A to I_2: -0.44 -0.33 -0.06 -0.02 2.68 2.71 3.59 4.09
0.5 of the way from I to M_2: -0.39 -0.35 -0.14 -0.05 2.67 2.68 3.64 4.13
0.5 of the way from M_2 to Γ: -0.37 -0.36 -0.20 -0.12 2.60 2.66 3.40 3.85
0.5 of the way from Γ to Y: -0.39 -0.34 -0.30 -0.20 2.51 2.69 3.25 3.79
0.5 of the way from L_2 to Γ: -0.44 -0.41 -0.16 -0.10 2.59 2.70 3.48 3.94
0.5 of the way from Γ to V_2: -0.42 -0.32 -0.23 -0.20 2.48 2.68 3.29 3.83
The density of states per eV and atom, smeared by 0.1 eV, against the energy in eV from the valence top. An orbital's share counts only what lies in the atoms' spheres. Energies with no states are left out. Columns: total, Ag d, In s, In p, I p, Au d.
-5.4: 0.08 0.00 0.03 0.00 0.02 0.00
-5.2: 0.76 0.01 0.27 0.00 0.18 0.01
-5.0: 0.36 0.01 0.07 0.00 0.09 0.05
-4.8: 0.36 0.02 0.01 0.00 0.09 0.09
-4.6: 0.38 0.01 0.00 0.00 0.11 0.12
-4.4: 0.06 0.00 0.00 0.00 0.02 0.02
-4.2: 0.20 0.04 0.00 0.00 0.04 0.06
-4.0: 0.33 0.06 0.00 0.00 0.05 0.09
-3.8: 0.56 0.16 0.00 0.00 0.10 0.09
-3.6: 0.98 0.35 0.00 0.01 0.17 0.12
-3.4: 1.29 0.40 0.00 0.01 0.24 0.21
-3.2: 1.65 0.59 0.00 0.01 0.26 0.31
-3.0: 1.35 0.49 0.00 0.02 0.25 0.16
-2.8: 1.29 0.35 0.00 0.03 0.31 0.11
-2.6: 1.16 0.23 0.00 0.03 0.31 0.13
-2.4: 1.48 0.26 0.00 0.03 0.38 0.24
-2.2: 1.84 0.26 0.00 0.03 0.45 0.45
-2.0: 1.99 0.18 0.00 0.03 0.42 0.77
-1.8: 1.56 0.12 0.00 0.02 0.47 0.37
-1.6: 1.19 0.09 0.00 0.01 0.46 0.13
-1.4: 1.17 0.08 0.00 0.01 0.49 0.08
-1.2: 1.36 0.09 0.00 0.01 0.59 0.09
-1.0: 1.23 0.07 0.00 0.00 0.55 0.10
-0.8: 1.37 0.07 0.00 0.00 0.61 0.14
-0.6: 1.51 0.09 0.00 0.00 0.67 0.18
-0.4: 1.33 0.12 0.00 0.00 0.58 0.13
-0.2: 0.78 0.11 0.00 0.00 0.34 0.07
0.0: 0.36 0.06 0.00 0.00 0.15 0.04
0.2: 0.02 0.00 0.00 0.00 0.01 0.00
2.2: 0.01 0.00 0.00 0.00 0.00 0.00
2.4: 0.05 0.00 0.02 0.00 0.02 0.00
2.6: 0.58 0.00 0.21 0.00 0.18 0.00
2.8: 0.35 0.00 0.13 0.00 0.11 0.00
3.0: 0.01 0.00 0.00 0.00 0.00 0.00
3.2: 0.10 0.00 0.00 0.00 0.02 0.01
3.4: 0.27 0.01 0.00 0.00 0.05 0.02
3.6: 0.14 0.00 0.00 0.00 0.03 0.01
3.8: 0.31 0.00 0.00 0.00 0.05 0.02
4.0: 0.22 0.00 0.00 0.00 0.04 0.01
4.2: 0.36 0.00 0.00 0.01 0.05 0.01
4.4: 0.52 0.00 0.00 0.02 0.07 0.01
4.6: 0.49 0.00 0.00 0.03 0.05 0.00
4.8: 0.64 0.00 0.00 0.07 0.06 0.00
5.0: 0.77 0.00 0.00 0.10 0.07 0.00
5.2: 0.72 0.00 0.00 0.09 0.07 0.00
5.4: 0.82 0.00 0.00 0.10 0.09 0.00
5.6: 0.71 0.00 0.00 0.05 0.07 0.00
5.8: 0.48 0.00 0.00 0.03 0.05 0.00
6.0: 0.49 0.00 0.00 0.02 0.05 0.00

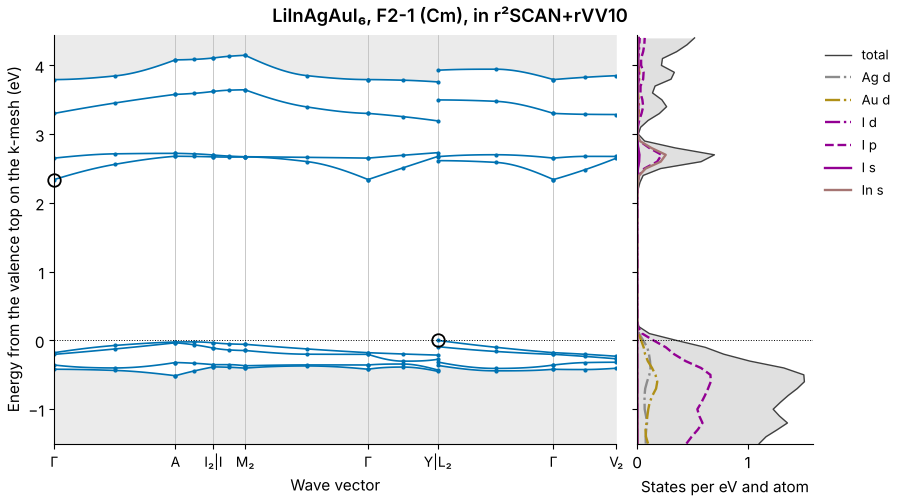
Bands and density of states of F2-1, in its cell of 20 atoms. The gap is 2.34 eV and indirect. The valence top lies at L₂ with most weight on I p, and the conduction bottom at Γ with most on In s. Dots are calculated levels and lines join them in order of energy; only 8 bands round the valence top were kept, and any others lie in the grey areas. Rings mark the band edges.

F2-278, an ordering of polymorph F2, has 40 atoms in the cell that was calculated.
Relaxed:
P1; a 11.844, b 11.856, c 12.323, α 105.6, β 104.9, γ 106.6
Li 0.904 0.082 0.497
Li 0.412 0.588 0.496
Li 0.090 0.909 0.992
Li 0.592 0.419 0.001
In 0.755 0.248 0.756
In 0.254 0.744 0.749
In 0.745 0.250 0.248
In 0.245 0.756 0.253
Ag 0.064 0.900 0.514
Ag 0.598 0.430 0.536
Ag 0.975 0.006 0.230
Ag 0.911 0.073 0.010
Au 0.503 0.498 0.737
Au 0.446 0.601 0.052
Au 0.502 0.507 0.244
Au 0.999 0.992 0.734
I 0.844 0.853 0.316
I 0.158 0.139 0.173
I 0.340 0.355 0.523
I 0.646 0.644 0.957
I 0.696 0.033 0.563
I 0.964 0.294 0.946
I 0.825 0.463 0.703
I 0.536 0.208 0.804
I 0.221 0.545 0.825
I 0.465 0.801 0.689
I 0.035 0.676 0.557
I 0.296 0.967 0.925
I 0.859 0.846 0.810
I 0.139 0.159 0.676
I 0.358 0.347 0.026
I 0.644 0.647 0.465
I 0.686 0.030 0.056
I 0.964 0.283 0.420
I 0.801 0.465 0.194
I 0.541 0.211 0.319
I 0.205 0.536 0.296
I 0.463 0.824 0.200
I 0.032 0.706 0.065
I 0.286 0.964 0.444
Li has 4 I at 2.73–2.79 Å; In has 4 I at 2.72–2.77 Å; Ag has 2 or 4 I at 2.66–2.94 Å; Au has 2 or 4 I at 2.58–3.09 Å.
By those neighbours, no two Li share an anion; no two In share an anion; the Ag polyhedra share corners with one another and form isolated groups; the Au polyhedra share corners with one another and form isolated groups. All the bonds between cations and anions together form sheets.
Volume 37.21 Å³/atom. Energy +16.9 meV/atom above DFT's lowest, where the learned potential had +13.7 above its own lowest of these.
On the final k-mesh, 2×2×2, the largest force is 0.034 eV/Å.
The gap is 2.11 eV, and the smallest direct one 2.17 eV.
The valence top lies at k = (0.500, 0.500, 0.000) in the calculated cell's axes, and is 47% I p, 42% Au d and 6% Ag d. Its inverse masses along x, y and z are 0.14, 0.10 and 0.10 per electron mass.
The conduction bottom lies at k = (0.000, 0.000, 0.000) in the calculated cell's axes, and is 41% In s, 36% I p, 13% I s and 3% Au d. Its inverse masses along x, y and z are 2.16, 1.96 and 1.86 per electron mass.
The relaxation and the bands in r²SCAN+rVV10 took 17019 s on 60 CPU cores (Intel(R) Xeon(R) Processor).
In our DFT code, on that code's own k-mesh, r²SCAN without rVV10 gives a gap of 2.13 eV and the hybrid with 23.2% exact exchange 3.57 eV. That share is 1/ε∞, with ε∞ = 4.31 from r²SCAN's linear response for a separately relaxed structure of the compound. Adding the shift gives 3.55 eV.

F2-6, an ordering of polymorph F2, has 40 atoms in the cell that was calculated.
Relaxed:
P1; a 11.892, b 11.981, c 12.095, α 105.0, β 103.7, γ 107.6
Li 0.089 0.913 0.502
Li 0.585 0.409 0.501
Li 0.405 0.587 0.002
Li 0.581 0.404 0.997
In 0.753 0.252 0.249
In 0.247 0.757 0.247
In 0.751 0.247 0.746
In 0.253 0.751 0.750
Ag 0.929 0.094 0.483
Ag 0.403 0.575 0.473
Ag 0.086 0.935 0.990
Ag 0.929 0.088 0.988
Au 0.492 0.498 0.258
Au 0.995 0.994 0.767
Au 0.496 0.496 0.755
Au 0.003 0.009 0.266
I 0.142 0.137 0.688
I 0.832 0.833 0.815
I 0.656 0.640 0.470
I 0.351 0.357 0.036
I 0.968 0.319 0.441
I 0.712 0.037 0.067
I 0.538 0.198 0.308
I 0.795 0.461 0.186
I 0.466 0.799 0.197
I 0.182 0.539 0.296
I 0.303 0.967 0.442
I 0.040 0.714 0.058
I 0.151 0.159 0.195
I 0.858 0.841 0.321
I 0.639 0.638 0.974
I 0.353 0.352 0.536
I 0.966 0.310 0.936
I 0.710 0.036 0.559
I 0.537 0.192 0.806
I 0.796 0.462 0.693
I 0.462 0.793 0.684
I 0.198 0.538 0.807
I 0.313 0.967 0.942
I 0.038 0.705 0.569
Li has 4 I at 2.74–2.80 Å; In has 4 I at 2.73–2.75 Å; Ag has 4 I at 2.79–2.92 Å; Au has 2 I at 2.57–2.59 Å.
By those neighbours, the Li polyhedra share edges with one another and form isolated groups; no two In share an anion; the Ag polyhedra share edges with one another and form isolated groups; no two Au share an anion. All the bonds between cations and anions together form sheets.
Volume 37.25 Å³/atom. Energy +5.2 meV/atom above DFT's lowest, where the learned potential had +2.6 above its own lowest of these.
On the final k-mesh, 2×2×2, the largest force is 0.031 eV/Å.
The gap is 2.36 eV, and the smallest direct one 2.38 eV.
The valence top lies at k = (0.000, 0.500, 0.000) in the calculated cell's axes, and is 58% I p, 24% Ag d and 15% Au d. Its inverse masses along x, y and z are -0.30, 0.33 and 0.08 per electron mass.
The conduction bottom lies at k = (0.000, 0.000, 0.000) in the calculated cell's axes, and is 42% In s, 36% I p, 12% I s and 3% Au d. Its inverse masses along x, y and z are 2.00, 1.97 and 1.83 per electron mass.
The relaxation and the bands in r²SCAN+rVV10 took 102.87 CPU core-hours.
In our DFT code, on that code's own k-mesh, r²SCAN without rVV10 gives a gap of 2.39 eV and the hybrid with 23.2% exact exchange 3.84 eV. That share is 1/ε∞, with ε∞ = 4.31 from r²SCAN's linear response for a separately relaxed structure of the compound. Adding the shift gives 3.81 eV.
The r²SCAN and hybrid runs together took 26.23 CPU core-hours.

F2-91, an ordering of polymorph F2, has 40 atoms in the cell that was calculated.
Relaxed:
P1; a 11.867, b 11.997, c 12.116, α 104.3, β 104.8, γ 107.5
Li 0.589 0.410 0.498
Li 0.913 0.089 0.997
Li 0.409 0.587 0.001
Li 0.585 0.411 0.990
In 0.755 0.249 0.747
In 0.255 0.756 0.756
In 0.750 0.252 0.245
In 0.253 0.751 0.254
Ag 0.087 0.940 0.496
Ag 0.927 0.087 0.481
Ag 0.421 0.590 0.528
Ag 0.059 0.946 0.744
Au 0.493 0.500 0.736
Au 0.993 0.996 0.263
Au 0.013 0.896 0.030
Au 0.505 0.503 0.255
I 0.833 0.831 0.311
I 0.139 0.146 0.188
I 0.352 0.338 0.522
I 0.635 0.642 0.957
I 0.709 0.040 0.559
I 0.968 0.302 0.939
I 0.802 0.464 0.694
I 0.538 0.199 0.803
I 0.202 0.536 0.800
I 0.470 0.818 0.701
I 0.041 0.712 0.563
I 0.284 0.961 0.939
I 0.850 0.870 0.813
I 0.146 0.160 0.692
I 0.358 0.359 0.035
I 0.652 0.644 0.474
I 0.702 0.037 0.063
I 0.967 0.313 0.437
I 0.798 0.464 0.186
I 0.537 0.200 0.304
I 0.205 0.543 0.317
I 0.463 0.801 0.190
I 0.034 0.687 0.058
I 0.307 0.968 0.436
Li has 4 I at 2.74–2.82 Å; In has 4 I at 2.73–2.78 Å; Ag has 4 I at 2.75–3.02 Å; Au has 2 or 3 I at 2.57–2.81 Å.
By those neighbours, the Li polyhedra share edges with one another and form isolated groups; no two In share an anion; the Ag polyhedra share corners and edges with one another and form isolated groups; the Au polyhedra share corners with one another and form isolated groups. All the bonds between cations and anions together form sheets.
Volume 37.22 Å³/atom. Energy +13.7 meV/atom above DFT's lowest, where the learned potential had +11.0 above its own lowest of these.
On the final k-mesh, 2×2×2, the largest force is 0.021 eV/Å.
The gap is 2.13 eV, and the smallest direct one 2.18 eV.
The valence top lies at k = (0.500, 0.000, 0.000) in the calculated cell's axes, and is 55% I p, 27% Au d and 14% Ag d. Its inverse masses along x, y and z are 0.30, 0.54 and 0.26 per electron mass.
The conduction bottom lies at k = (0.000, 0.000, 0.000) in the calculated cell's axes, and is 42% In s, 36% I p, 12% I s and 3% Au d. Its inverse masses along x, y and z are 1.91, 2.03 and 1.90 per electron mass.
The relaxation and the bands in r²SCAN+rVV10 took 5215 s on 60 CPU cores (Intel(R) Xeon(R) Processor), not counting earlier runs of it.
In our DFT code, on that code's own k-mesh, r²SCAN without rVV10 gives a gap of 2.16 eV and the hybrid with 23.2% exact exchange 3.58 eV. That share is 1/ε∞, with ε∞ = 4.31 from r²SCAN's linear response for a separately relaxed structure of the compound. Adding the shift gives 3.56 eV.
